# Band edges against the vacuum: Ba5Mg4Br18, polymorph S1

The nominal charges in Ba5Mg4Br18 are Ba +2, Mg +2 and Br -1.

## Set-up

The slabs are cut from polymorph S1, as DFT relaxed it. The slabs are those of the surface energies, with the same indices.

A crystal's levels have no zero of their own, so a slab ties them to the vacuum. A thin slab's own levels are moved by its faces and by confinement, so the crystal's edges are carried into it instead, by the potential at the cores of the atoms in its middle. The ionisation energy runs from the valence top to the vacuum, and the electron affinity from the conduction bottom. Both depend on the face, through its dipole.

## The crystal

In r²SCAN+rVV10 on a 4×3×2 mesh, VASP printed the potential at each atom's core, and the levels at the k-points of the two edges:

```
 average (electrostatic) potential at core
       1 -42.9512       2 -43.1676       3 -43.4039       4 -42.7564       5 -68.3204
       6 -67.7446       7 -67.9920       8 -68.0153       9 -67.7576      10 -67.7711
      11 -67.6327      12 -68.1292      13 -67.9754      14 -67.6362      15 -67.8827
      16 -68.0044      17 -67.9818      18 -68.0785      19 -68.0458      20 -67.6998
      21 -68.3962      22 -68.1265      23 -90.4803      24 -90.7663      25 -90.7925
      26 -90.8099      27 -90.7916

 k-point     1 :       0.0000    0.0000    0.0000
  band No.  band energies     occupation 
     90       0.2527      2.00000
     91       0.3662      2.00000
     92       0.5489      2.00000
     93       5.3188      0.00000
     94       5.8999      0.00000
     95       5.9455      0.00000
```

The highest filled level is 0.549 eV and the lowest empty one 5.319, on the crystal's own zero. The band structure of this state, which has more k-points and is given with its DFT results, found its top 0.000 eV above the mesh's, so at 0.549 eV, and a gap of 4.769.

## The (102) face

The slab has 54 atoms in 2 repeats of the crystal, and as cut is 10.1 Å thick. No thicker one was run in DFT.

This is VASP's electrostatic energy of an electron, averaged over planes, on the slab's own zero. Each pair is a height above the slab's middle in Å and the energy in eV.

```
−12.44 3.434; −11.94 3.434; −11.44 3.435; −10.94 3.435; −10.44 3.435; −9.94 3.435; −9.44 3.436; −8.94 3.436; −8.44 3.436; −7.94 3.436; −7.44 3.434; −6.94 3.423; −6.44 3.368; −5.94 3.114; −5.44 1.979; −4.94 −0.697; −4.44 −3.837; −3.94 −5.881; −3.44 −6.288; −2.94 −5.300; −2.44 −3.649; −1.94 −4.355; −1.44 −6.053; −0.94 −6.105; −0.44 −3.045; 0.06 −0.188; 0.56 −0.825; 1.06 −4.141; 1.56 −6.361; 2.06 −6.875; 2.56 −5.241; 3.06 −4.295; 3.56 −5.421; 4.06 −6.346; 4.56 −5.861; 5.06 −3.042; 5.56 0.163; 6.06 2.404; 6.56 2.889; 7.06 2.991; 7.56 3.012; 8.06 3.016; 8.56 3.016; 9.06 3.016; 9.56 3.015; 10.06 3.015; 10.56 3.014; 11.06 3.014; 11.56 3.013; 12.06 3.013; 12.56 3.013
```

The vacuum level, read 1.5 Å from the cell's edge, is 3.435 eV below the slab and 3.013 above it. It changes by 0.001 eV over the next 0.7 Å inward.

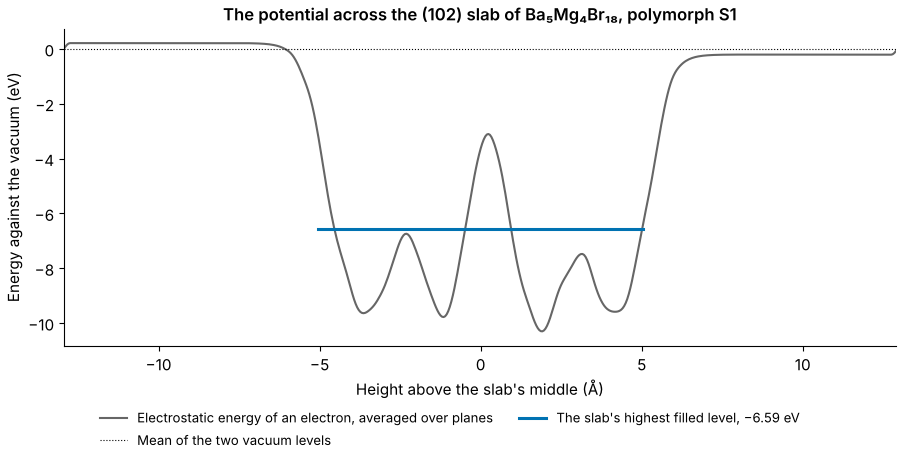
The potential across the (102) slab in r²SCAN+rVV10, with the slab's own highest filled level. The step at the cell's edge is the dipole correction.

VASP printed the potential at each atom's core, and the levels at the k-points of the slab's highest filled one and its lowest empty one:

```
 average (electrostatic) potential at core
       1 -47.0432       2 -46.8056       3 -46.8960       4 -47.6782       5 -47.6628
       6 -47.2677       7 -47.0882       8 -47.7421       9 -71.1865      10 -71.2275
      11 -71.1874      12 -71.7288      13 -71.5846      14 -71.3704      15 -71.8725
      16 -72.0987      17 -71.8341      18 -72.2419      19 -71.9499      20 -71.9763
      21 -72.5066      22 -71.9645      23 -71.7265      24 -72.3504      25 -71.9869
      26 -71.8251      27 -72.3767      28 -72.3166      29 -71.8935      30 -72.9063
      31 -72.3014      32 -71.8895      33 -72.2342      34 -72.6958      35 -72.2505
      36 -73.0895      37 -72.4434      38 -71.7019      39 -72.7757      40 -72.1764
      41 -71.8373      42 -72.0594      43 -71.9453      44 -71.5246      45 -95.0287
      46 -94.9142      47 -94.8849      48 -94.7684      49 -94.5268      50 -95.2079
      51 -95.1652      52 -94.8939      53 -95.5370      54 -95.0552

 k-point     1 :       0.0000    0.0000    0.0000
  band No.  band energies     occupation 
    182      -3.6212      2.00000
    183      -3.5299      2.00000
    184      -3.3616      2.00000
    185       0.9980      0.00000
    186       1.2292      0.00000
    187       1.4493      0.00000
```

The potential at each atom's core, in eV, is compared with that at the same site of the crystal. The atoms marked as inner give the shift between the two zeros, and the others show how far the face's influence reaches.

| Atom | Height (Å) | In the slab | In the crystal | Shift | Inner |
| --- | --- | --- | --- | --- | --- |
| Br 9 | −4.98 | −71.186 | −67.992 | −3.194 |  |
| Br 10 | −4.48 | −71.228 | −68.004 | −3.223 |  |
| Br 11 | −4.38 | −71.187 | −67.700 | −3.488 |  |
| Br 14 | −4.38 | −71.370 | −67.636 | −3.734 |  |
| Br 12 | −4.18 | −71.729 | −68.396 | −3.333 |  |
| Br 13 | −4.05 | −71.585 | −68.015 | −3.569 |  |
| Ba 45 | −3.78 | −95.029 | −90.792 | −4.237 |  |
| Ba 46 | −3.51 | −94.914 | −90.810 | −4.104 |  |
| Br 15 | −3.34 | −71.873 | −67.883 | −3.990 |  |
| Br 16 | −3.27 | −72.099 | −68.129 | −3.969 |  |
| Ba 47 | −3.24 | −94.885 | −90.766 | −4.119 |  |
| Br 17 | −3.10 | −71.834 | −67.758 | −4.077 |  |
| Mg 1 | −2.94 | −47.043 | −43.168 | −3.876 |  |
| Mg 2 | −2.68 | −46.806 | −42.951 | −3.854 |  |
| Mg 3 | −2.67 | −46.896 | −42.756 | −4.140 |  |
| Br 18 | −2.14 | −72.242 | −68.126 | −4.115 | yes |
| Br 19 | −1.89 | −71.950 | −67.982 | −3.968 | yes |
| Br 20 | −1.53 | −71.976 | −67.771 | −4.205 | yes |
| Ba 48 | −1.38 | −94.768 | −90.793 | −3.976 | yes |
| Br 21 | −1.36 | −72.507 | −68.320 | −4.186 | yes |
| Ba 49 | −1.32 | −94.527 | −90.480 | −4.046 | yes |
| Br 22 | −1.02 | −71.965 | −67.975 | −3.989 | yes |
| Mg 4 | −0.95 | −47.678 | −43.404 | −4.274 | yes |
| Br 23 | −0.88 | −71.727 | −67.633 | −4.094 | yes |
| Br 24 | −0.68 | −72.350 | −68.079 | −4.272 | yes |
| Br 25 | −0.67 | −71.987 | −68.046 | −3.941 | yes |
| Br 26 | −0.58 | −71.825 | −67.745 | −4.081 | yes |
| Br 27 | 0.58 | −72.377 | −67.992 | −4.385 | yes |
| Br 28 | 1.06 | −72.317 | −68.004 | −4.312 | yes |
| Br 29 | 1.20 | −71.894 | −67.700 | −4.194 | yes |
| Br 30 | 1.46 | −72.906 | −68.396 | −4.510 | yes |
| Ba 50 | 1.51 | −95.208 | −90.792 | −4.416 | yes |
| Br 31 | 1.56 | −72.301 | −68.015 | −4.286 | yes |
| Br 32 | 1.62 | −71.889 | −67.636 | −4.253 | yes |
| Ba 51 | 1.92 | −95.165 | −90.810 | −4.355 | yes |
| Ba 52 | 2.15 | −94.894 | −90.766 | −4.128 | yes |
| Br 35 | 2.34 | −72.251 | −67.758 | −4.493 |  |
| Br 33 | 2.38 | −72.234 | −67.883 | −4.352 |  |
| Br 34 | 2.44 | −72.696 | −68.129 | −4.567 |  |
| Mg 5 | 2.94 | −47.663 | −43.168 | −4.495 |  |
| Mg 6 | 3.18 | −47.268 | −42.951 | −4.316 |  |
| Mg 7 | 3.28 | −47.088 | −42.756 | −4.332 |  |
| Br 36 | 3.49 | −73.090 | −68.126 | −4.963 |  |
| Br 37 | 3.84 | −72.443 | −67.982 | −4.462 |  |
| Ba 53 | 3.98 | −95.537 | −90.793 | −4.745 |  |
| Mg 8 | 3.99 | −47.742 | −43.404 | −4.338 |  |
| Ba 54 | 4.04 | −95.055 | −90.480 | −4.575 |  |
| Br 38 | 4.16 | −71.702 | −67.771 | −3.931 |  |
| Br 39 | 4.19 | −72.776 | −68.320 | −4.455 |  |
| Br 40 | 4.65 | −72.176 | −67.975 | −4.201 |  |
| Br 41 | 4.76 | −71.837 | −67.633 | −4.205 |  |
| Br 43 | 4.94 | −71.945 | −68.046 | −3.900 |  |
| Br 44 | 5.04 | −71.525 | −67.745 | −3.780 |  |
| Br 42 | 5.13 | −72.059 | −68.079 | −3.981 |  |

The 21 inner atoms' mean shift is −4.190 eV, with a scatter of 0.119 about a slope that, if it went on, would drop 0.36 eV from the middle to a side.

No band edges are taken from this face, since its two sides differ, and its middle holds a field of about 0.07 V/Å, in a slab 10 Å thick. Its own highest filled level lies 6.80 and 6.38 eV under the vacuum below and above.

## The (001) face

The slab has 27 atoms in 1 repeat of the crystal, and as cut is 14.5 Å thick. No thicker one was run in DFT.

This is VASP's electrostatic energy of an electron, averaged over planes, on the slab's own zero. Each pair is a height above the slab's middle in Å and the energy in eV.

```
−14.65 3.794; −14.15 3.794; −13.65 3.794; −13.15 3.794; −12.65 3.794; −12.15 3.794; −11.65 3.794; −11.15 3.794; −10.65 3.793; −10.15 3.791; −9.65 3.786; −9.15 3.765; −8.65 3.670; −8.15 3.233; −7.65 1.414; −7.15 0.145; −6.65 −1.473; −6.15 −3.782; −5.65 −6.423; −5.15 −4.921; −4.65 −1.013; −4.15 −0.461; −3.65 −2.950; −3.15 −4.149; −2.65 −4.147; −2.15 −2.795; −1.65 −0.626; −1.15 −3.304; −0.65 −9.074; −0.15 −9.068; 0.35 −2.962; 0.85 −0.494; 1.35 −3.052; 1.85 −5.069; 2.35 −5.135; 2.85 −3.113; 3.35 −0.600; 3.85 −3.456; 4.35 −9.141; 4.85 −9.314; 5.35 −3.842; 5.85 −0.555; 6.35 −2.530; 6.85 −3.878; 7.35 −2.943; 7.85 0.246; 8.35 2.497; 8.85 3.694; 9.35 3.924; 9.85 3.970; 10.35 3.978; 10.85 3.980; 11.35 3.980; 11.85 3.979; 12.35 3.979; 12.85 3.979; 13.35 3.978; 13.85 3.978; 14.35 3.978; 14.85 3.978
```

The vacuum level, read 1.5 Å from the cell's edge, is 3.794 eV below the slab and 3.978 above it. It changes by 0.001 eV over the next 0.7 Å inward.

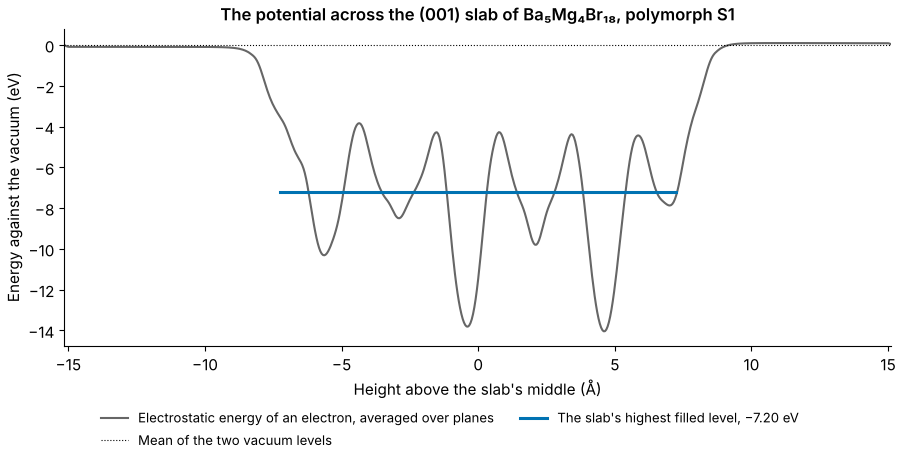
The potential across the (001) slab in r²SCAN+rVV10, with the slab's own highest filled level.

VASP printed the potential at each atom's core, and the levels at the k-points of the slab's highest filled one and its lowest empty one:

```
 average (electrostatic) potential at core
       1 -46.9018       2 -46.8293       3 -47.0215       4 -46.5448       5 -71.2460
       6 -71.9818       7 -71.2579       8 -72.2513       9 -71.4895      10 -71.6980
      11 -71.5075      12 -71.6106      13 -71.7309      14 -71.6982      15 -72.0552
      16 -72.0277      17 -72.0007      18 -71.9479      19 -71.9252      20 -71.8258
      21 -71.7906      22 -71.2270      23 -95.2307      24 -94.3026      25 -94.4731
      26 -94.8090      27 -94.7030

 k-point     1 :       0.0000    0.0000    0.0000
  band No.  band energies     occupation 
     90      -3.5706      2.00000
     91      -3.5533      2.00000
     92      -3.3183      2.00000
     93       1.3794      0.00000
     94       1.7424      0.00000
     95       1.9214      0.00000
```

The potential at each atom's core, in eV, is compared with that at the same site of the crystal. The atoms marked as inner give the shift between the two zeros, and the others show how far the face's influence reaches.

| Atom | Height (Å) | In the slab | In the crystal | Shift | Inner |
| --- | --- | --- | --- | --- | --- |
| Br 5 | −7.22 | −71.246 | −67.758 | −3.488 |  |
| Br 7 | −6.20 | −71.258 | −68.079 | −3.179 |  |
| Mg 1 | −5.52 | −46.902 | −43.404 | −3.498 |  |
| Br 6 | −5.47 | −71.982 | −67.992 | −3.990 |  |
| Ba 23 | −5.38 | −95.231 | −90.792 | −4.439 |  |
| Br 8 | −3.56 | −72.251 | −68.320 | −3.931 |  |
| Br 9 | −3.35 | −71.490 | −68.126 | −3.363 |  |
| Mg 2 | −2.97 | −46.829 | −43.168 | −3.662 |  |
| Br 10 | −2.39 | −71.698 | −68.129 | −3.569 | yes |
| Br 11 | −2.34 | −71.507 | −68.396 | −3.111 | yes |
| Br 12 | −0.50 | −71.611 | −68.046 | −3.565 | yes |
| Br 13 | −0.49 | −71.731 | −68.004 | −3.727 | yes |
| Ba 24 | −0.41 | −94.303 | −90.793 | −3.510 | yes |
| Ba 25 | −0.29 | −94.473 | −90.810 | −3.663 | yes |
| Br 14 | 1.62 | −71.698 | −67.982 | −3.716 | yes |
| Br 15 | 1.65 | −72.055 | −67.975 | −4.080 | yes |
| Mg 3 | 2.11 | −47.022 | −42.951 | −4.070 | yes |
| Br 16 | 2.54 | −72.028 | −67.883 | −4.145 | yes |
| Br 17 | 2.60 | −72.001 | −68.015 | −3.985 | yes |
| Br 18 | 4.33 | −71.948 | −67.700 | −4.248 |  |
| Ba 27 | 4.62 | −94.703 | −90.766 | −3.937 |  |
| Br 19 | 4.71 | −71.925 | −67.745 | −4.181 |  |
| Ba 26 | 4.71 | −94.809 | −90.480 | −4.329 |  |
| Br 20 | 6.67 | −71.826 | −67.771 | −4.055 |  |
| Mg 4 | 6.76 | −46.545 | −42.756 | −3.788 |  |
| Br 21 | 6.95 | −71.791 | −67.633 | −4.158 |  |
| Br 22 | 7.67 | −71.227 | −67.636 | −3.591 |  |

The 11 inner atoms' mean shift is −3.740 eV, with a scatter of 0.142 about a slope that, if it went on, would drop 1.08 eV from the middle to a side.

No band edges are taken from this face, since its two sides differ, and its middle holds a field of about 0.1 V/Å, in a slab 15 Å thick. Its own highest filled level lies 7.11 and 7.30 eV under the vacuum below and above.

## The (1 0 −1) face

The slab has 54 atoms in 2 repeats of the crystal, and as cut is 10.5 Å thick. No thicker one was run in DFT.

This is VASP's electrostatic energy of an electron, averaged over planes, on the slab's own zero. Each pair is a height above the slab's middle in Å and the energy in eV.

```
−12.64 3.002; −12.14 3.002; −11.64 3.002; −11.14 3.003; −10.64 3.003; −10.14 3.004; −9.64 3.004; −9.14 3.004; −8.64 3.004; −8.14 3.003; −7.64 2.998; −7.14 2.976; −6.64 2.875; −6.14 2.407; −5.64 0.355; −5.14 −2.084; −4.64 −5.654; −4.14 −6.972; −3.64 −5.211; −3.14 −1.985; −2.64 −2.126; −2.14 −5.068; −1.64 −7.168; −1.14 −6.557; −0.64 −3.152; −0.14 −0.623; 0.36 −0.761; 0.86 −3.516; 1.36 −6.403; 1.86 −5.901; 2.36 −2.823; 2.86 −1.448; 3.36 −3.174; 3.86 −5.895; 4.36 −6.645; 4.86 −4.662; 5.36 −1.449; 5.86 1.399; 6.36 2.843; 6.86 3.138; 7.36 3.202; 7.86 3.215; 8.36 3.217; 8.86 3.217; 9.36 3.217; 9.86 3.216; 10.36 3.216; 10.86 3.215; 11.36 3.215; 11.86 3.214; 12.36 3.214; 12.86 3.214
```

The vacuum level, read 1.5 Å from the cell's edge, is 3.002 eV below the slab and 3.214 above it. It changes by 0.001 eV over the next 0.7 Å inward.

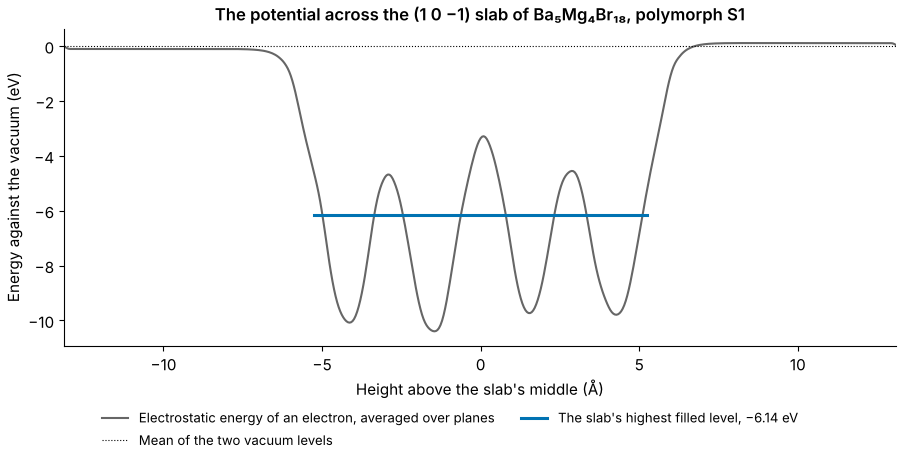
The potential across the (1 0 −1) slab in r²SCAN+rVV10, with the slab's own highest filled level. The step at the cell's edge is the dipole correction.

VASP printed the potential at each atom's core, and the levels at the k-points of the slab's highest filled one and its lowest empty one:

```
 average (electrostatic) potential at core
       1 -47.4606       2 -47.2167       3 -46.9691       4 -46.9574       5 -47.2156
       6 -46.7060       7 -46.5988       8 -46.5563       9 -72.3095      10 -71.6782
      11 -71.0909      12 -71.8917      13 -71.9588      14 -71.6839      15 -72.3713
      16 -71.7193      17 -72.1094      18 -72.3814      19 -72.0335      20 -71.8284
      21 -72.1803      22 -71.9013      23 -71.8493      24 -71.7722      25 -71.4818
      26 -72.1756      27 -71.9761      28 -71.6118      29 -71.4782      30 -71.6010
      31 -71.6561      32 -71.5564      33 -71.8173      34 -71.5658      35 -71.7400
      36 -71.6873      37 -71.5439      38 -71.3044      39 -71.3936      40 -71.3520
      41 -71.4054      42 -71.0935      43 -70.9125      44 -71.3351      45 -95.3679
      46 -94.8480      47 -94.7309      48 -94.5996      49 -94.6633      50 -94.3460
      51 -94.1691      52 -94.8768      53 -94.9130      54 -94.8235

 k-point     1 :       0.0000    0.0000    0.0000
  band No.  band energies     occupation 
    182      -3.4126      2.00000
    183      -3.2950      2.00000
    184      -3.0336      2.00000
    185       1.3132      0.00000
    186       1.6469      0.00000
    187       1.7394      0.00000
```

The potential at each atom's core, in eV, is compared with that at the same site of the crystal. The atoms marked as inner give the shift between the two zeros, and the others show how far the face's influence reaches.

| Atom | Height (Å) | In the slab | In the crystal | Shift | Inner |
| --- | --- | --- | --- | --- | --- |
| Br 9 | −5.24 | −72.309 | −68.396 | −3.913 |  |
| Br 10 | −5.08 | −71.678 | −68.015 | −3.663 |  |
| Br 11 | −5.07 | −71.091 | −67.636 | −3.455 |  |
| Ba 45 | −4.35 | −95.368 | −90.793 | −4.575 |  |
| Ba 46 | −4.29 | −94.848 | −90.480 | −4.368 |  |
| Br 12 | −4.21 | −71.892 | −67.758 | −4.134 |  |
| Mg 1 | −4.16 | −47.461 | −43.404 | −4.057 |  |
| Br 14 | −4.15 | −71.684 | −67.883 | −3.801 |  |
| Br 15 | −4.15 | −72.371 | −68.079 | −4.293 |  |
| Br 13 | −4.15 | −71.959 | −68.129 | −3.830 |  |
| Br 17 | −3.77 | −72.109 | −68.046 | −4.064 |  |
| Br 16 | −3.77 | −71.719 | −67.745 | −3.975 |  |
| Mg 2 | −2.99 | −47.217 | −43.168 | −4.049 |  |
| Mg 3 | −2.99 | −46.969 | −42.951 | −4.018 |  |
| Mg 4 | −2.96 | −46.957 | −42.756 | −4.201 |  |
| Br 18 | −2.28 | −72.381 | −67.992 | −4.389 |  |
| Br 19 | −1.96 | −72.034 | −68.004 | −4.029 | yes |
| Br 20 | −1.86 | −71.828 | −67.700 | −4.129 | yes |
| Br 21 | −1.67 | −72.180 | −68.126 | −4.054 | yes |
| Br 22 | −1.64 | −71.901 | −67.982 | −3.919 | yes |
| Ba 47 | −1.60 | −94.731 | −90.792 | −3.939 | yes |
| Br 23 | −1.42 | −71.849 | −67.771 | −4.078 | yes |
| Ba 48 | −1.29 | −94.600 | −90.810 | −3.790 | yes |
| Ba 49 | −1.25 | −94.663 | −90.766 | −3.897 | yes |
| Br 24 | −0.76 | −71.772 | −67.975 | −3.797 | yes |
| Br 25 | −0.75 | −71.482 | −67.633 | −3.849 | yes |
| Br 26 | −0.62 | −72.176 | −68.320 | −3.855 | yes |
| Br 27 | 0.62 | −71.976 | −68.396 | −3.580 | yes |
| Br 28 | 0.82 | −71.612 | −68.015 | −3.597 | yes |
| Mg 5 | 0.98 | −47.216 | −43.404 | −3.812 | yes |
| Ba 50 | 1.27 | −94.346 | −90.793 | −3.553 | yes |
| Br 29 | 1.31 | −71.478 | −67.636 | −3.842 | yes |
| Ba 51 | 1.39 | −94.169 | −90.480 | −3.689 | yes |
| Br 30 | 1.63 | −71.601 | −67.758 | −3.843 | yes |
| Br 31 | 1.67 | −71.656 | −68.129 | −3.527 | yes |
| Br 32 | 1.71 | −71.556 | −67.883 | −3.674 | yes |
| Br 33 | 1.79 | −71.817 | −68.079 | −3.739 | yes |
| Br 34 | 2.07 | −71.566 | −67.745 | −3.821 | yes |
| Br 35 | 2.11 | −71.740 | −68.046 | −3.694 | yes |
| Mg 6 | 3.02 | −46.706 | −43.168 | −3.538 |  |
| Mg 7 | 3.14 | −46.599 | −42.951 | −3.648 |  |
| Br 36 | 3.19 | −71.687 | −67.992 | −3.695 |  |
| Mg 8 | 3.20 | −46.556 | −42.756 | −3.800 |  |
| Br 37 | 3.88 | −71.544 | −68.004 | −3.539 |  |
| Br 38 | 3.94 | −71.304 | −67.700 | −3.605 |  |
| Br 39 | 4.06 | −71.394 | −68.126 | −3.267 |  |
| Br 40 | 4.22 | −71.352 | −67.982 | −3.370 |  |
| Ba 52 | 4.22 | −94.877 | −90.792 | −4.085 |  |
| Ba 54 | 4.32 | −94.823 | −90.766 | −4.057 |  |
| Ba 53 | 4.44 | −94.913 | −90.810 | −4.103 |  |
| Br 41 | 4.66 | −71.405 | −67.771 | −3.634 |  |
| Br 44 | 5.14 | −71.335 | −68.320 | −3.015 |  |
| Br 43 | 5.17 | −70.912 | −67.633 | −3.280 |  |
| Br 42 | 5.22 | −71.094 | −67.975 | −3.118 |  |

The 23 inner atoms' mean shift is −3.813 eV, with a scatter of 0.110 about a slope that, if it went on, would drop 0.44 eV from the middle to a side.

No band edges are taken from this face, since its two sides differ, and its middle holds a field of about 0.08 V/Å, in a slab 10 Å thick. Its own highest filled level lies 6.04 and 6.25 eV under the vacuum below and above.

## Limits

The faces are clean and in vacuum. Water, adsorbates or another termination add dipoles, which would move these levels. Spin–orbit coupling is left out, and would move an edge that lies on a heavy element. (102) gives no band edges, since its two sides differ, and its middle holds a field of about 0.07 V/Å, in a slab 10 Å thick. (001) gives no band edges, since its two sides differ, and its middle holds a field of about 0.1 V/Å, in a slab 15 Å thick. (1 0 −1) gives no band edges, since its two sides differ, and its middle holds a field of about 0.08 V/Å, in a slab 10 Å thick.
